# Photoelasticity: KRb4Mg9Au4H27, polymorph F1

The nominal charges in KRb4Mg9Au4H27 are K +1, Rb +1, Mg +2, Au +1 and H -1.

## Ordering F1-1 (P1)

It stands for 59% of the polymorph at 300 K. Its modes are its own, so what follows isn't averaged with other orderings.

The modes are from r²SCAN+rVV10, and the response to a field from r²SCAN, in our DFT code.

A strain changes the refractive indices. The photoelastic tensor p is the slope of the inverse of ε∞ against the strain.

The relaxed cell was strained in each of the six ways, in both senses, with the atoms held at their fractional places. The stress in GPa, positive in tension, and the forces in eV/Å are from r²SCAN+rVV10 on a mesh of 4×3×4 k-points. ε∞ is from r²SCAN on a mesh of 3×2×3. Shears are engineering strains, and tensors are listed as xx, yy, zz, yz, xz and xy. Our DFT code returned:

```
strain xx +1%
stress 0.9484 0.1647 0.1597 -0.0028 0.0108 -0.0242
ε∞ 3.558777 3.457087 3.319916 0.008159 0.010821 -0.017198
H1 0.00085 0.01082 0.00866
H2 -0.18294 0.03376 -0.01133
H3 -0.00263 -0.02067 -0.00929
H4 0.00360 0.00809 0.00979
H5 0.00687 0.00671 0.00532
H6 0.00685 -0.02645 -0.00646
H7 -0.00111 0.00690 0.00675
H8 0.00441 0.00226 0.00338
H9 -0.00651 -0.02657 -0.00907
H10 -0.00561 0.02907 0.00803
H11 0.00336 -0.00286 -0.00122
H12 -0.00138 -0.00505 -0.00945
H13 0.00332 0.02492 0.01023
H14 -0.00235 0.00092 -0.00009
H15 0.00001 -0.00444 -0.00973
H16 0.00580 0.02582 0.01007
H17 -0.00474 -0.00485 -0.00447
H18 -0.00038 -0.00441 -0.01057
H19 0.00489 -0.00412 -0.00966
H20 0.18986 -0.04137 0.00415
H21 -0.00121 -0.00564 0.00365
H22 -0.00732 -0.00283 -0.01346
H23 0.00875 -0.00474 -0.00362
H24 -0.00201 -0.00039 0.01221
H25 -0.00225 0.00114 -0.01114
H26 -0.00419 -0.00768 -0.00529
H27 -0.00444 -0.00284 0.01177
Mg1 -0.00394 0.00568 0.01707
Mg2 0.00056 0.00858 0.01677
Mg3 0.00190 0.01472 0.00659
Mg4 -0.00388 -0.01729 -0.00458
Mg5 -0.00433 -0.01834 -0.02076
Mg6 0.00620 -0.01350 -0.01818
Mg7 0.00557 -0.00498 0.00163
Mg8 -0.02107 0.01503 0.00154
Mg9 0.00378 -0.01074 -0.00296
K1 0.00252 0.00290 0.00865
Rb1 -0.00444 0.00338 0.01397
Rb2 0.00521 -0.00300 0.00114
Rb3 -0.00780 -0.00574 -0.01081
Rb4 -0.00325 0.00715 -0.00295
Au1 0.00634 -0.00409 -0.00708
Au2 0.00315 0.02784 0.01389
Au3 0.01076 0.00443 0.00460
Au4 -0.00678 0.00245 0.00230

strain xx -1%
stress -1.0076 -0.1658 -0.1571 0.0020 -0.0119 0.0278
ε∞ 3.580213 3.473733 3.339413 0.011556 0.010308 -0.018789
H1 -0.00112 -0.01152 -0.00759
H2 0.19833 -0.03416 0.01337
H3 0.00315 0.02274 0.01041
H4 -0.00326 -0.00870 -0.00879
H5 -0.00593 -0.00559 -0.00595
H6 -0.00725 0.02762 0.00590
H7 0.00119 -0.00794 -0.00589
H8 -0.00383 -0.00057 -0.00397
H9 0.00650 0.02773 0.00967
H10 0.00583 -0.03052 -0.00832
H11 -0.00319 0.00116 -0.00040
H12 0.00157 0.00562 0.00844
H13 -0.00347 -0.02677 -0.01029
H14 0.00198 -0.00025 0.00132
H15 -0.00010 0.00551 0.00924
H16 -0.00540 -0.02655 -0.01008
H17 0.00435 0.00378 0.00309
H18 -0.00010 0.00530 0.01018
H19 -0.00477 0.00449 0.01138
H20 -0.20056 0.04809 -0.00423
H21 0.00109 0.00525 -0.00519
H22 0.00728 0.00338 0.01531
H23 -0.00954 0.00417 0.00514
H24 0.00167 0.00074 -0.01371
H25 0.00226 -0.00170 0.01336
H26 0.00440 0.00720 0.00585
H27 0.00383 0.00308 -0.01426
Mg1 0.00393 -0.00678 -0.01796
Mg2 -0.00090 -0.00952 -0.01646
Mg3 -0.00176 -0.01554 -0.00649
Mg4 0.00434 0.01798 0.00390
Mg5 0.00384 0.01928 0.02095
Mg6 -0.00640 0.01295 0.01795
Mg7 -0.00562 0.00503 -0.00162
Mg8 0.02089 -0.01733 -0.00184
Mg9 -0.00427 0.01183 0.00325
K1 -0.00295 -0.00461 -0.00823
Rb1 0.00484 -0.00275 -0.01593
Rb2 -0.00570 0.00395 -0.00142
Rb3 0.00751 0.00726 0.01201
Rb4 0.00347 -0.00666 0.00389
Au1 -0.00504 0.00278 0.00666
Au2 -0.00756 -0.03200 -0.01692
Au3 -0.00943 -0.00417 -0.00385
Au4 0.00589 -0.00329 -0.00188

strain yy +1%
stress 0.1612 0.7217 0.2564 0.1615 0.0102 0.0152
ε∞ 3.553737 3.451303 3.313664 0.014645 0.010718 -0.016711
H1 0.00000 0.04768 -0.00208
H2 -0.00500 0.01774 -0.00074
H3 -0.00076 -0.03866 -0.00646
H4 0.00258 0.04184 -0.00242
H5 -0.00276 -0.03172 -0.08299
H6 0.00122 -0.05290 -0.00545
H7 -0.00275 0.03580 -0.00739
H8 0.00044 0.07802 0.05529
H9 -0.00196 -0.05488 -0.00737
H10 -0.00487 0.04958 0.00227
H11 0.01972 -0.06882 -0.07710
H12 -0.00098 -0.03611 0.00300
H13 0.00090 0.04006 0.00823
H14 0.00823 0.09200 0.08900
H15 0.00035 -0.04043 0.00571
H16 0.00257 0.05666 0.00552
H17 -0.02184 -0.07029 -0.07510
H18 0.00049 -0.03917 0.00396
H19 -0.00620 -0.01650 -0.01075
H20 0.02120 0.00363 -0.00368
H21 -0.00918 -0.02772 0.01063
H22 0.00887 -0.00382 -0.00379
H23 -0.00914 -0.00117 0.06354
H24 0.00717 -0.00680 0.00583
H25 -0.00070 0.01016 -0.00774
H26 0.01757 0.01162 0.06432
H27 0.00315 -0.00723 0.01035
Mg1 -0.00061 -0.01590 0.02661
Mg2 -0.00057 -0.01492 0.02883
Mg3 -0.00040 -0.01279 0.02605
Mg4 0.00268 0.00658 -0.02706
Mg5 -0.00237 0.01144 -0.02235
Mg6 -0.00049 0.01058 -0.02245
Mg7 0.00150 -0.00343 -0.01426
Mg8 -0.02312 -0.03657 -0.02695
Mg9 -0.00733 0.00913 0.00118
K1 -0.00219 -0.00688 -0.00727
Rb1 -0.00202 0.00529 -0.01221
Rb2 -0.00399 0.00541 -0.00300
Rb3 0.00363 -0.00247 0.00646
Rb4 0.00467 0.00576 0.01450
Au1 -0.00138 -0.02107 -0.00605
Au2 0.00824 0.02147 -0.01245
Au3 -0.00593 0.02671 0.00565
Au4 0.00134 0.02309 0.01012

strain yy -1%
stress -0.1694 -0.7493 -0.2621 -0.1734 -0.0110 -0.0144
ε∞ 3.584470 3.480524 3.345966 0.004980 0.010444 -0.019221
H1 -0.00011 -0.04889 0.00287
H2 0.00369 -0.01963 -0.00069
H3 0.00118 0.03780 0.00665
H4 -0.00241 -0.04280 0.00316
H5 0.00375 0.02996 0.08547
H6 -0.00179 0.05256 0.00474
H7 0.00299 -0.03680 0.00828
H8 -0.00047 -0.08217 -0.06085
H9 0.00225 0.05478 0.00793
H10 0.00551 -0.04888 -0.00190
H11 -0.02069 0.06857 0.07930
H12 0.00142 0.03718 -0.00386
H13 -0.00098 -0.03890 -0.00776
H14 -0.00906 -0.09428 -0.09276
H15 -0.00059 0.04223 -0.00611
H16 -0.00246 -0.05626 -0.00524
H17 0.02277 0.07075 0.07749
H18 -0.00113 0.04031 -0.00427
H19 0.00630 0.01701 0.01143
H20 -0.01891 -0.00559 0.00224
H21 0.00822 0.02686 -0.01165
H22 -0.00901 0.00422 0.00398
H23 0.00867 0.00495 -0.06327
H24 -0.00738 0.00711 -0.00591
H25 0.00054 -0.01023 0.00830
H26 -0.01836 -0.00844 -0.06502
H27 -0.00377 0.00713 -0.01130
Mg1 0.00053 0.01594 -0.02757
Mg2 0.00026 0.01492 -0.02845
Mg3 0.00063 0.01318 -0.02583
Mg4 -0.00221 -0.00717 0.02665
Mg5 0.00174 -0.01171 0.02222
Mg6 0.00037 -0.01213 0.02181
Mg7 -0.00093 0.00340 0.01528
Mg8 0.02322 0.03925 0.02892
Mg9 0.00770 -0.00968 -0.00134
K1 0.00208 0.00659 0.00847
Rb1 0.00288 -0.00518 0.01244
Rb2 0.00434 -0.00631 0.00399
Rb3 -0.00438 0.00436 -0.00655
Rb4 -0.00519 -0.00508 -0.01480
Au1 0.00214 0.02086 0.00713
Au2 -0.00849 -0.01801 0.01568
Au3 0.00683 -0.02749 -0.00721
Au4 -0.00172 -0.02430 -0.01212

strain zz +1%
stress 0.1557 0.2558 0.7117 0.1364 0.0042 0.0146
ε∞ 3.551560 3.447681 3.321014 0.014700 0.010801 -0.017928
H1 0.00091 -0.00654 0.04793
H2 -0.00024 -0.00109 -0.00652
H3 -0.00033 -0.00404 -0.00563
H4 0.00148 -0.00699 0.03836
H5 -0.00302 -0.09009 -0.09213
H6 -0.00091 -0.00240 -0.00090
H7 -0.00344 -0.00779 0.03565
H8 0.00793 0.02693 0.00796
H9 0.00160 -0.00361 -0.00316
H10 -0.00112 -0.00249 0.00385
H11 0.02282 -0.09529 -0.10190
H12 -0.00242 0.00245 -0.03533
H13 0.00046 0.00375 0.00290
H14 0.00278 0.08853 0.08041
H15 -0.00221 0.00304 -0.02951
H16 0.00185 0.00195 0.00544
H17 -0.02665 -0.09210 -0.09661
H18 0.00300 0.00151 -0.02956
H19 -0.00493 -0.01158 0.00430
H20 -0.00074 -0.00735 0.00625
H21 -0.00927 -0.00737 -0.01681
H22 0.00160 -0.00441 -0.00245
H23 -0.01635 0.08999 0.12563
H24 0.00486 -0.00301 -0.00191
H25 -0.00055 0.00541 -0.00039
H26 0.02326 0.09224 0.11802
H27 -0.00249 -0.00237 -0.00156
Mg1 0.00344 -0.00251 -0.02814
Mg2 -0.00090 -0.00829 -0.01859
Mg3 -0.00193 -0.00767 -0.01556
Mg4 0.00101 0.01801 0.01398
Mg5 0.00321 0.01428 0.01810
Mg6 -0.00426 0.00213 0.01116
Mg7 -0.00060 0.00090 0.00568
Mg8 0.00339 0.01163 0.00588
Mg9 -0.00085 0.00233 0.00087
K1 0.00116 -0.01458 0.01136
Rb1 -0.00027 -0.00607 0.00106
Rb2 -0.00222 -0.00257 0.00005
Rb3 -0.00176 0.01708 -0.00695
Rb4 -0.00469 -0.00538 0.00010
Au1 0.00664 -0.00431 0.00762
Au2 0.00359 -0.00822 -0.00905
Au3 -0.00579 0.01276 -0.02600
Au4 0.00293 0.01319 -0.02389

strain zz -1%
stress -0.1612 -0.2627 -0.7468 -0.1418 -0.0041 -0.0143
ε∞ 3.586520 3.483311 3.338374 0.005194 0.010330 -0.018001
H1 -0.00109 0.00860 -0.05023
H2 -0.00100 0.00124 0.00650
H3 0.00075 0.00447 0.00537
H4 -0.00114 0.00876 -0.04056
H5 0.00431 0.09499 0.09407
H6 0.00061 0.00160 0.00042
H7 0.00358 0.00916 -0.03781
H8 -0.00773 -0.02682 -0.00876
H9 -0.00167 0.00288 0.00377
H10 0.00114 0.00330 -0.00397
H11 -0.02424 0.09882 0.10422
H12 0.00274 -0.00403 0.03714
H13 -0.00058 -0.00378 -0.00119
H14 -0.00344 -0.09206 -0.08158
H15 0.00223 -0.00448 0.03134
H16 -0.00140 -0.00095 -0.00516
H17 0.02807 0.09584 0.09883
H18 -0.00359 -0.00278 0.03146
H19 0.00497 0.01245 -0.00720
H20 0.00371 0.00747 -0.00783
H21 0.00885 0.00671 0.02011
H22 -0.00140 0.00499 -0.00069
H23 0.01693 -0.09612 -0.13032
H24 -0.00506 0.00264 0.00488
H25 0.00038 -0.00600 -0.00234
H26 -0.02490 -0.09806 -0.12303
H27 0.00208 0.00198 0.00403
Mg1 -0.00388 0.00260 0.03016
Mg2 0.00078 0.00904 0.02136
Mg3 0.00228 0.00871 0.01780
Mg4 -0.00048 -0.01930 -0.01631
Mg5 -0.00399 -0.01518 -0.02018
Mg6 0.00430 -0.00325 -0.01319
Mg7 0.00164 -0.00162 -0.00621
Mg8 -0.00535 -0.01273 -0.00661
Mg9 0.00041 -0.00227 -0.00076
K1 -0.00166 0.01478 -0.01083
Rb1 0.00066 0.00727 -0.00106
Rb2 0.00268 0.00303 0.00041
Rb3 0.00146 -0.01705 0.00681
Rb4 0.00495 0.00610 -0.00058
Au1 -0.00654 0.00292 -0.00843
Au2 -0.00392 0.01157 0.01139
Au3 0.00695 -0.01202 0.02858
Au4 -0.00342 -0.01341 0.02617

strain yz +2%
stress -0.0068 0.3267 0.2670 0.6560 0.0245 0.0238
ε∞ 3.569004 3.476714 3.339095 0.013966 0.011007 -0.017599
H1 0.00095 0.03357 0.00808
H2 -0.00076 0.00013 0.00220
H3 -0.00098 -0.00861 -0.03742
H4 -0.00321 0.02803 0.00328
H5 -0.01482 -0.15578 -0.15621
H6 0.00219 -0.00065 -0.02132
H7 -0.00406 0.01927 -0.00208
H8 0.00743 0.10243 0.04074
H9 0.00136 -0.00710 -0.02349
H10 0.00053 0.00688 0.02024
H11 0.02924 -0.15715 -0.19549
H12 -0.00050 -0.02522 -0.00728
H13 -0.00021 0.01378 0.03606
H14 0.01013 0.18440 0.17702
H15 -0.00208 -0.02069 -0.00902
H16 -0.00135 0.00845 0.02741
H17 -0.03664 -0.15542 -0.18874
H18 0.00046 -0.02348 -0.01019
H19 0.00592 -0.02265 -0.03748
H20 0.00936 -0.00066 -0.00108
H21 -0.00850 0.01044 -0.01434
H22 -0.00616 -0.00731 -0.01443
H23 -0.02813 0.11991 0.15834
H24 0.00870 0.01020 0.00134
H25 0.00114 -0.00941 0.01044
H26 0.04181 0.11896 0.16334
H27 0.00354 0.01216 -0.00349
Mg1 0.00579 0.04715 -0.00998
Mg2 -0.00712 0.05069 -0.02386
Mg3 0.00376 0.03674 -0.02817
Mg4 -0.00017 -0.04488 0.03542
Mg5 0.00560 -0.04721 0.02114
Mg6 -0.00726 -0.04537 0.00201
Mg7 0.00298 -0.02112 0.00766
Mg8 -0.01914 -0.05355 0.02697
Mg9 -0.00798 0.00154 0.00732
K1 -0.00059 -0.01611 -0.03411
Rb1 0.00130 -0.02175 -0.01002
Rb2 -0.00661 -0.01222 0.00018
Rb3 0.00569 0.02150 0.04316
Rb4 0.00653 0.02625 -0.00834
Au1 -0.00475 -0.02907 -0.01201
Au2 0.00930 -0.01583 -0.00255
Au3 0.00222 0.02087 0.02794
Au4 -0.00494 0.02790 0.03082

strain yz -2%
stress 0.0028 -0.3429 -0.2899 -0.6711 -0.0253 -0.0244
ε∞ 3.569841 3.456295 3.321547 0.005666 0.010102 -0.018378
H1 -0.00121 -0.03124 -0.00837
H2 -0.00022 -0.00098 -0.00318
H3 0.00140 0.00938 0.03749
H4 0.00333 -0.02513 -0.00356
H5 0.01706 0.16913 0.16979
H6 -0.00281 -0.00059 0.02032
H7 0.00495 -0.01591 0.00204
H8 -0.00838 -0.11036 -0.04470
H9 -0.00137 0.00610 0.02329
H10 -0.00062 -0.00540 -0.02081
H11 -0.03356 0.16823 0.21017
H12 0.00153 0.02247 0.00737
H13 0.00048 -0.01377 -0.03583
H14 -0.01167 -0.19987 -0.19089
H15 0.00209 0.01820 0.00823
H16 0.00202 -0.00700 -0.02686
H17 0.04145 0.16713 0.20281
H18 -0.00175 0.02106 0.01055
H19 -0.00640 0.02373 0.03880
H20 -0.00621 0.00018 -0.00138
H21 0.00752 -0.01086 0.01304
H22 0.00590 0.00813 0.01464
H23 0.02965 -0.12796 -0.17075
H24 -0.00893 -0.01117 -0.00094
H25 -0.00098 0.00958 -0.01017
H26 -0.04462 -0.12767 -0.17632
H27 -0.00407 -0.01407 0.00271
Mg1 -0.00646 -0.04484 0.00564
Mg2 0.00727 -0.04869 0.02026
Mg3 -0.00347 -0.03399 0.02475
Mg4 0.00074 0.03965 -0.03212
Mg5 -0.00682 0.04325 -0.01774
Mg6 0.00763 0.04050 0.00024
Mg7 -0.00253 0.02377 -0.00749
Mg8 0.01971 0.05603 -0.02616
Mg9 0.00710 -0.00157 -0.00712
K1 0.00015 0.01839 0.03492
Rb1 -0.00105 0.02323 0.01314
Rb2 0.00689 0.01515 0.00002
Rb3 -0.00710 -0.02350 -0.04312
Rb4 -0.00665 -0.02532 0.00797
Au1 0.00558 0.02999 0.01152
Au2 -0.00914 0.02269 0.00636
Au3 -0.00359 -0.02403 -0.02726
Au4 0.00715 -0.03209 -0.03132

strain xz +2%
stress 0.0185 0.0192 -0.0006 0.0269 0.4474 0.0128
ε∞ 3.569808 3.465574 3.329923 0.009710 0.016860 -0.018890
H1 0.04256 -0.00031 0.00204
H2 -0.03969 -0.00768 -0.00696
H3 -0.02765 -0.00098 -0.00123
H4 0.04162 -0.00174 0.00635
H5 0.00941 -0.01906 -0.01111
H6 -0.01192 0.00287 0.00002
H7 0.03870 -0.00424 -0.00960
H8 0.01397 0.00750 0.02099
H9 -0.02140 -0.00285 0.00207
H10 0.01987 -0.00071 -0.00574
H11 0.00953 0.03128 0.05002
H12 -0.04510 -0.00355 -0.00863
H13 0.02984 0.00034 0.00510
H14 -0.00611 0.00686 0.00350
H15 -0.04523 0.00071 -0.00630
H16 0.02773 0.00188 0.00369
H17 0.00655 -0.03854 -0.05863
H18 -0.04801 0.00173 0.01151
H19 -0.00802 0.00997 -0.00906
H20 -0.00598 0.01800 -0.00673
H21 -0.00292 -0.00562 -0.02523
H22 -0.02125 -0.00490 0.01430
H23 -0.00620 -0.02459 -0.02513
H24 0.01283 0.00892 0.01785
H25 -0.02477 -0.00251 0.00035
H26 -0.00173 0.03990 0.04508
H27 0.02614 -0.00033 -0.00560
Mg1 0.03062 0.00565 0.01585
Mg2 0.03222 -0.00578 -0.01484
Mg3 0.01901 0.00720 -0.00269
Mg4 -0.01149 -0.00532 0.00000
Mg5 -0.03471 0.00605 0.01413
Mg6 -0.03482 -0.00766 -0.01814
Mg7 0.00101 -0.00193 -0.00206
Mg8 0.00726 -0.02009 0.00052
Mg9 -0.00563 -0.00228 0.00324
K1 0.00927 -0.00055 0.00030
Rb1 0.02943 0.00214 -0.00347
Rb2 0.00288 -0.00460 -0.00543
Rb3 -0.01804 0.00473 -0.00430
Rb4 -0.00573 0.00561 -0.00982
Au1 -0.00887 0.00365 0.01903
Au2 0.04940 0.00593 0.01393
Au3 -0.01280 0.00550 -0.00596
Au4 -0.01180 -0.01055 -0.00325

strain xz -2%
stress -0.0270 -0.0232 -0.0171 -0.0229 -0.4467 -0.0122
ε∞ 3.568520 3.465485 3.329869 0.010075 0.004317 -0.016991
H1 -0.04284 0.00023 -0.00111
H2 0.03755 0.00791 0.00554
H3 0.02802 0.00194 0.00182
H4 -0.04147 0.00230 -0.00557
H5 -0.00935 0.01779 0.00832
H6 0.01129 -0.00370 -0.00042
H7 -0.03841 0.00466 0.01003
H8 -0.01461 -0.00781 -0.02034
H9 0.02169 0.00233 -0.00152
H10 -0.01981 0.00129 0.00539
H11 -0.00878 -0.03276 -0.05291
H12 0.04571 0.00308 0.00795
H13 -0.02990 -0.00110 -0.00496
H14 0.00647 -0.00605 -0.00121
H15 0.04507 -0.00017 0.00636
H16 -0.02728 -0.00116 -0.00373
H17 -0.00726 0.03805 0.05663
H18 0.04707 -0.00200 -0.01140
H19 0.00879 -0.00862 0.01446
H20 0.01059 -0.01865 0.00445
H21 0.00391 0.00639 0.02251
H22 0.02168 0.00672 -0.00882
H23 0.00472 0.02541 0.02829
H24 -0.01403 -0.00735 -0.02181
H25 0.02469 0.00179 0.00525
H26 0.00254 -0.03930 -0.04331
H27 -0.02598 0.00056 0.00001
Mg1 -0.03067 -0.00418 -0.01732
Mg2 -0.03261 0.00740 0.01455
Mg3 -0.01878 -0.00529 0.00335
Mg4 0.01200 0.00284 -0.00069
Mg5 0.03455 -0.00747 -0.01378
Mg6 0.03429 0.00505 0.01756
Mg7 0.00068 -0.00037 0.00073
Mg8 -0.01128 0.01496 -0.00402
Mg9 0.00513 0.00289 -0.00253
K1 -0.00931 0.00322 -0.00143
Rb1 -0.02876 -0.00086 0.00045
Rb2 -0.00367 0.00548 0.00573
Rb3 0.01871 -0.00644 0.00782
Rb4 0.00642 -0.00501 0.00955
Au1 0.00920 -0.00449 -0.01754
Au2 -0.05020 -0.00320 -0.01086
Au3 0.01143 -0.00551 0.00589
Au4 0.01278 0.00921 0.00261

strain xy +2%
stress -0.0665 0.0175 0.0274 0.0237 0.0125 0.4757
ε∞ 3.568250 3.467774 3.330098 0.010210 0.009643 -0.008101
H1 0.04738 -0.00136 -0.00164
H2 0.03817 -0.01895 -0.00760
H3 -0.08108 0.00128 -0.00166
H4 0.04070 0.00656 0.00148
H5 0.00807 -0.00549 -0.01753
H6 -0.09089 0.01418 0.00712
H7 0.04127 -0.01216 -0.00742
H8 0.01419 0.01118 0.01384
H9 -0.09154 -0.00904 -0.00260
H10 0.09804 -0.02071 -0.00301
H11 -0.00368 0.04138 0.03104
H12 -0.03280 -0.00587 -0.00530
H13 0.08768 0.00028 0.00280
H14 0.00036 0.01803 0.00921
H15 -0.03724 0.00011 0.00148
H16 0.09340 0.01088 -0.00063
H17 -0.00569 -0.05174 -0.04277
H18 -0.03880 0.01087 0.00060
H19 -0.01452 -0.00525 0.00400
H20 -0.11105 0.04119 0.01087
H21 -0.01319 -0.00903 -0.00163
H22 -0.01481 0.01205 -0.00210
H23 -0.00552 -0.01125 -0.02730
H24 -0.00857 0.00758 0.00543
H25 0.00304 -0.00063 0.00008
H26 -0.00627 0.02940 0.04149
H27 -0.00828 0.00681 -0.00032
Mg1 0.01830 0.00035 0.00749
Mg2 0.02174 -0.00218 -0.01354
Mg3 0.02626 0.00123 0.00383
Mg4 -0.03778 0.00260 0.00068
Mg5 -0.03769 -0.00207 0.00913
Mg6 -0.02775 -0.00361 -0.00452
Mg7 -0.01414 -0.01144 0.00402
Mg8 0.05407 -0.03973 -0.02029
Mg9 -0.02224 -0.00219 -0.00588
K1 0.00303 -0.00462 -0.00203
Rb1 0.00599 -0.00882 0.00363
Rb2 -0.01240 -0.00460 -0.00818
Rb3 -0.00224 0.00919 0.00405
Rb4 0.01979 0.00514 0.00542
Au1 -0.01416 0.00243 -0.00039
Au2 0.08816 0.00453 0.00708
Au3 0.01187 -0.00726 0.01035
Au4 0.01082 0.00076 -0.00878

strain xy -2%
stress 0.0372 -0.0416 -0.0302 -0.0245 -0.0127 -0.4757
ε∞ 3.569838 3.463511 3.329152 0.009698 0.011548 -0.027943
H1 -0.04764 -0.00306 0.00248
H2 -0.04070 0.01986 0.00706
H3 0.08150 0.00487 0.00442
H4 -0.04114 -0.01051 -0.00065
H5 -0.00805 0.00384 0.01489
H6 0.08963 -0.00906 -0.00721
H7 -0.04076 0.00774 0.00851
H8 -0.01298 -0.00943 -0.01623
H9 0.09271 0.01421 0.00385
H10 -0.09702 0.01575 0.00235
H11 0.00352 -0.04398 -0.03173
H12 0.03369 0.00934 0.00456
H13 -0.08787 -0.00650 -0.00425
H14 -0.00100 -0.01596 -0.00803
H15 0.03711 0.00430 -0.00152
H16 -0.09415 -0.01536 -0.00013
H17 0.00566 0.04978 0.04265
H18 0.03782 -0.00657 -0.00083
H19 0.01381 0.00534 -0.00390
H20 0.10793 -0.04209 -0.01162
H21 0.01160 0.00852 0.00041
H22 0.01578 -0.01121 0.00204
H23 0.00442 0.01158 0.02988
H24 0.01057 -0.00655 -0.00587
H25 -0.00317 0.00013 0.00028
H26 0.00685 -0.02905 -0.04060
H27 0.00741 -0.00710 -0.00059
Mg1 -0.01798 0.00089 -0.01096
Mg2 -0.02251 0.00278 0.01119
Mg3 -0.02578 -0.00068 -0.00600
Mg4 0.03790 -0.00350 0.00100
Mg5 0.03792 0.00225 -0.00620
Mg6 0.02739 0.00147 0.00681
Mg7 0.01230 0.01221 -0.00257
Mg8 -0.05090 0.04393 0.02331
Mg9 0.02243 0.00262 0.00580
K1 -0.00315 0.00240 0.00251
Rb1 -0.00509 0.00715 -0.00319
Rb2 0.01201 0.00689 0.00896
Rb3 0.00261 -0.00530 -0.00405
Rb4 -0.01930 -0.00721 -0.00629
Au1 0.01433 -0.00134 0.00080
Au2 -0.08500 -0.00784 -0.00848
Au3 -0.01091 0.00667 -0.01062
Au4 -0.01181 -0.00223 0.00776
```

For the strain xx, ε∞ xx has the slope (3.558777 − 3.580213)/0.02 = -1.0718. The slope of the inverse is −ε∞⁻¹ (slope) ε∞⁻¹. Here and for the indices, ε∞ is the unstrained one of the permittivity's run, from a mesh of 3×2×3, whose xx, yy, zz, yz, xz and xy are 3.5778, 3.4960, 3.3387, 0.0073, 0.0107, -0.0207. With the light's pairs xx, yy, zz, yz, xz and xy as rows and the strains as columns, and averaged over the symmetry, p with the atoms held is:

```
 0.084   0.120   0.137   0.002  -0.002   0.003
 0.068   0.120   0.146  -0.042   0.000  -0.009
 0.087   0.145   0.078  -0.039   0.000  -0.002
 0.014  -0.042  -0.041  -0.018   0.001  -0.001
-0.003  -0.002  -0.003  -0.002  -0.026   0.004
-0.006  -0.009   0.001  -0.002   0.004  -0.040
```

The strain's forces shift the atoms by the inverse of the force constants times those forces, and the Raman tensors turn the shifts into a further change of ε∞, 4π/V times their product. That adds:

```
 0.105   0.055   0.007  -0.002  -0.004  -0.013
 0.032   0.091   0.058   0.025  -0.012  -0.002
 0.034   0.114   0.053   0.017   0.010   0.010
 0.013  -0.004   0.043   0.035   0.000   0.004
 0.006   0.003   0.009   0.003   0.003   0.005
-0.011   0.003  -0.010   0.001   0.004   0.037
```

So the whole tensor is:

```
 0.189   0.175   0.144  -0.001  -0.006  -0.011
 0.100   0.210   0.204  -0.017  -0.012  -0.011
 0.122   0.259   0.131  -0.022   0.010   0.008
 0.027  -0.046   0.002   0.017   0.001   0.003
 0.004   0.001   0.006   0.001  -0.023   0.009
-0.017  -0.006  -0.008  -0.001   0.008  -0.003
```

The strain zz was repeated from a mesh of 4×3×4, which returned these values of ε∞ for its two senses:

```
3.559731 3.474521 3.328326 0.013368 0.010729 -0.020062
3.594836 3.511443 3.346207 0.003502 0.010267 -0.020153
```

Its largest entry is p₃₂ = 0.259. The tests of the frequencies move the ions' part by up to 0.0005, and the Raman tensors' error by up to 0.0015. That repeat moves its column by up to 0.0053. In quadrature, and rounded up, that is ±0.006. The cutoff and the size of the strains weren't tested.

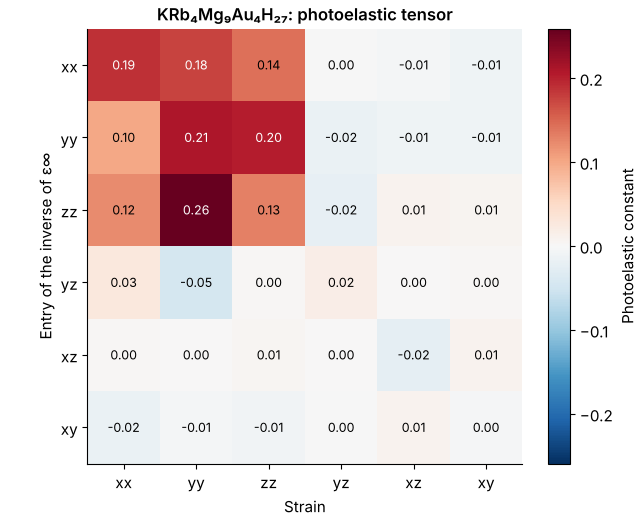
The photoelastic constants of ordering F1-1 (P1), with the atoms free: the change of each entry of the inverse of ε∞ for each strain.

The same stresses and forces give the elastic constants in GPa, with the atoms free:

```
75.1  10.5  13.4  -0.9   0.2   0.5
10.5  31.0  15.8   4.7   0.3  -0.8
13.4  15.8  40.7  -4.3  -0.1   0.7
-0.9   4.7  -4.3  10.3   0.3  -0.2
 0.2   0.3  -0.1   0.3  14.4  -3.8
 0.5  -0.8   0.7  -0.2  -3.8   5.2
```

Their inverse gives the strains for a pressure of 1 GPa as -0.7675, -2.4419, -1.2002, 0.5433, 0.0121, -0.1261%. Through p, ε∞ then changes by 0.09533, 0.10305 and 0.09986 along x, y and z, and over 2n that is 0.02520, 0.02756 and 0.02733 in the index for each GPa.

Sound bends light in proportion to n⁶p²/ρv³. The density ρ is 3533 kg/m³, and the speed v of a compression along each axis, taken as √(C/ρ) with that axis's own constant, is 4611, 2961 and 3392 m/s. With the light's polarisation as rows and the sound's direction as columns, the figures in 10⁻¹⁵ s³/kg are:

```
 4.70  15.33   6.86
 1.22  20.60  12.94
 1.60  27.25   4.61
```

That leaves out the coupling to shear waves along an axis of low symmetry.

The error bars are numerical, and rounded up. They leave out the functional's own error, which is usually the larger, and all effects of temperature.

These are this log's own runs. The modes and the unstrained crystal's tensors are from those of the earlier logs, whose wall times name their builds.

```
Our DFT code, r²SCAN+rVV10, the stress and forces of a strained cell: 45 atoms (P1 at rest), 4×3×4 k-points, 500 eV, 15 s (median of 12 runs) on one NVIDIA H100 GPU
Our DFT code, r²SCAN, ε∞ of a strained cell: 45 atoms (P1 at rest), 3×2×3 k-points, 500 eV, 42 s (median of 12 runs) on one NVIDIA H100 GPU; the unmoved cell's ε∞ took 5 s, but in a newer build
Our DFT code, r²SCAN, ε∞ of a strained cell, from a finer mesh: 45 atoms (P1 at rest), 4×3×4 k-points, 500 eV, 98 s (median of 2 runs) on one NVIDIA H100 GPU
```
